# Infrared spectrum and reflectivity: Mn2NiHgO6, polymorph S2

The nominal charges in Mn2NiHgO6 are Mn +4, Ni +2, Hg +2 and O -2.

## The lines

A vibration absorbs infrared light if it moves charge. Its dipole p is the sum over the atoms of the Born charge times the mass-weighted eigenvector over the root of the mass. The modes are from r²SCAN+rVV10 with a Hubbard U of 5.79 eV on Mn and 5.65 eV on Ni and the Born charges from HSE06, both in our DFT code. A line's strength, averaged over directions, is 974.88 |p|² in km/mol of cells, with p in e/√amu. For the strongest, at 498 cm⁻¹ (Eu), that is 974.88 × 20.58352 = 20066.5 km/mol, or 5016.6 for each of the cell's 4 formula units.

The log of the vibrations tells of the spins and the U.

| cm⁻¹ | µm | Symmetry | Strength (km/mol per formula unit) | Share of all (%) | Share along x, y, z (%) | Kinetic energy and motion |
| --- | --- | --- | --- | --- | --- | --- |
| 27.3 | 366.0 | Eu (⊥ c) | 0.175 | 0.0 | 50 50 0 | Mn 32%, O 28%, Hg 21% |
| 90.3 | 110.7 | Eu (⊥ c) | 51.5 | 0.6 | 50 50 0 | Hg 53%, Ni 20% |
| 106.6 | 93.8 | Eu (⊥ c) | 6.03 | 0.1 | 50 50 0 | Hg 73% |
| 123.8 | 80.8 | A2u (∥ c) | 142 | 1.5 | 0 0 100 | Hg 55%, O 23% |
| 195.9 | 51.0 | Eu (⊥ c) | 1.63 | 0.0 | 50 50 0 | Ni 47%, O 29%, Mn 20% |
| 200.5 | 49.9 | Eu (⊥ c) | 117 | 1.3 | 50 50 0 | Ni 46%, O 27%, Mn 24% |
| 233.6 | 42.8 | A2u (∥ c) | 170 | 1.8 | 0 0 100 | Ni 42%, Mn 36%, O 22% |
| 273.3 | 36.6 | A2u (∥ c) | 105 | 1.1 | 0 0 100 | Mn 53%, O 24%, Ni 23% |
| 280.1 | 35.7 | Eu (⊥ c) | 1.64 | 0.0 | 50 50 0 | O 75% |
| 281.6 | 35.5 | Eu (⊥ c) | 4.85 | 0.1 | 50 50 0 | O 72% |
| 344.6 | 29.0 | Eu (⊥ c) | 59.5 | 0.6 | 50 50 0 | O 94% |
| 351.1 | 28.5 | Eu (⊥ c) | 0.0033 | 0.0 | 50 50 0 | O 93% |
| 355.5 | 28.1 | A2u (∥ c) | 27.3 | 0.3 | 0 0 100 | O 71%, Mn 17% |
| 366.8 | 27.3 | A2u (∥ c) | 2.16 | 0.0 | 0 0 100 | O 91% |
| 370.6 | 27.0 | Eu (⊥ c) | 0.634 | 0.0 | 50 50 0 | Mn 77%, O 22% |
| 372.1 | 26.9 | Eu (⊥ c) | 35.4 | 0.4 | 50 50 0 | Mn 78%, O 21% |
| 459.8 | 21.7 | Eu (⊥ c) | 248 | 2.7 | 50 50 0 | O 92%; stretches Mn–O |
| 461.5 | 21.7 | Eu (⊥ c) | 43.3 | 0.5 | 50 50 0 | O 91%; stretches Mn–O |
| 474.1 | 21.1 | A2u (∥ c) | 146 | 1.6 | 0 0 100 | O 95%; stretches Mn–O and Ni–O |
| 497.6 | 20.1 | Eu (⊥ c) | 5017 | 54.3 | 50 50 0 | O 74%, Mn 25%; stretches Mn–O |
| 509.1 | 19.6 | Eu (⊥ c) | 33.1 | 0.4 | 50 50 0 | O 79%, Mn 21%; stretches Mn–O |
| 515.3 | 19.4 | Eu (⊥ c) | 124 | 1.3 | 50 50 0 | O 90%; stretches Mn–O |
| 526.6 | 19.0 | Eu (⊥ c) | 585 | 6.3 | 50 50 0 | O 92%; stretches Mn–O and Ni–O |
| 536.8 | 18.6 | A2u (∥ c) | 359 | 3.9 | 0 0 100 | O 86%; stretches Mn–O |
| 567.7 | 17.6 | A2u (∥ c) | 687 | 7.4 | 0 0 100 | O 84%, Mn 15%; stretches Mn–O and Ni–O |
| 571.3 | 17.5 | Eu (⊥ c) | 576 | 6.2 | 50 50 0 | O 90%; stretches Mn–O |
| 582.7 | 17.2 | A2u (∥ c) | 517 | 5.6 | 0 0 100 | O 84%; stretches Mn–O |
| 591.1 | 16.9 | Eu (⊥ c) | 176 | 1.9 | 50 50 0 | O 90%; stretches Mn–O |

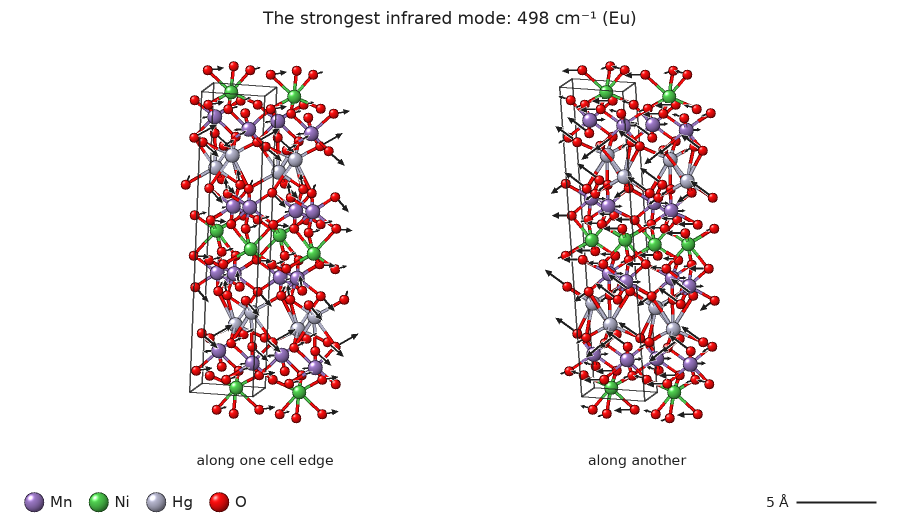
The strongest infrared mode of polymorph S2 of Mn2NiHgO6, at 498 cm⁻¹ (Eu). Its kinetic energy and motion: O 74%, Mn 25%; stretches Mn–O. One of its partners is drawn. The arrows give the atoms' displacements, much enlarged and seen along two edges of the cell. Those under 15% of the largest are left out.

## The spectrum

A line's oscillator tensor is S(αβ) = 4π(e²/4πε₀) p(α) p(β)/V, with e²/4πε₀ = 14.400 eV Å and V = 437.11 Å³, times 521.47² to put it in cm⁻². With ε∞, from the permittivity's run, in the last row:

| cm⁻¹ | S xx | yy | zz | yz | xz | xy |
| --- | --- | --- | --- | --- | --- | --- |
| 27.3 | 40 | 40 | 0 | 0 | 0 | 0 |
| 90.3 | 11898 | 11898 | 0 | 0 | 0 | 0 |
| 106.6 | 1392 | 1392 | 0 | 0 | 0 | 0 |
| 123.8 | 0 | 0 | 65661 | 0 | 0 | 0 |
| 195.9 | 376 | 376 | 0 | 0 | 0 | 0 |
| 200.5 | 27056 | 27056 | 0 | 0 | 0 | 0 |
| 233.6 | 0 | 0 | 78723 | 0 | 0 | 0 |
| 273.3 | 0 | 0 | 48693 | 0 | 0 | 0 |
| 280.1 | 379 | 379 | 0 | 0 | 0 | 0 |
| 281.6 | 1120 | 1120 | 0 | 0 | 0 | 0 |
| 344.6 | 13744 | 13744 | 0 | 0 | 0 | 0 |
| 351.1 | 1 | 1 | 0 | 0 | 0 | 0 |
| 355.5 | 0 | 0 | 12616 | 0 | 0 | 0 |
| 366.8 | 0 | 0 | 1000 | 0 | 0 | 0 |
| 370.6 | 146 | 146 | 0 | 0 | 0 | 0 |
| 372.1 | 8164 | 8164 | 0 | 0 | 0 | 0 |
| 459.8 | 57362 | 57362 | 0 | 0 | 0 | 0 |
| 461.5 | 10002 | 10002 | 0 | 0 | 0 | 0 |
| 474.1 | 0 | 0 | 67479 | 0 | 0 | 0 |
| 497.6 | 1158570 | 1158570 | 0 | 0 | 0 | 0 |
| 509.1 | 7650 | 7650 | 0 | 0 | 0 | 0 |
| 515.3 | 28684 | 28684 | 0 | 0 | 0 | 0 |
| 526.6 | 135033 | 135033 | 0 | 0 | 0 | 0 |
| 536.8 | 0 | 0 | 165799 | 0 | 0 | 0 |
| 567.7 | 0 | 0 | 317453 | 0 | 0 | 0 |
| 571.3 | 133103 | 133103 | 0 | 0 | 0 | 0 |
| 582.7 | 0 | 0 | 238574 | 0 | 0 | 0 |
| 591.1 | 40656 | 40656 | 0 | 0 | 0 | 0 |
| ε∞ | 7.539 | 7.539 | 6.616 | 0.000 | 0.000 | 0.000 |

Each line is a damped oscillator, which adds S/(ω₀² − ω² − iγω) to ε∞. A harmonic calculation gives no γ, so for drawing and tabulating the curves it is set to 3 cm⁻¹ plus 2% of ω₀, which is a setting and not a result. The peaks' heights rest on that, and their areas don't. With the complex index N = √ε, the reflectivity at normal incidence is |(N − 1)/(N + 1)|² and the absorption coefficient is 4πω Im N, with ω in cm⁻¹. Where a line is strong enough for its longitudinal frequency to lie well above it compared with the damping, the real part of the permittivity along its polarisation is negative over much of the range between the two, so light of that polarisation is strongly reflected there (a reststrahlen band), with a peak reflectivity that depends on the assumed damping.

| cm⁻¹ | ε xx (real, imaginary) | ε yy (real, imaginary) | ε zz (real, imaginary) | Reflectivity along x, y, z (%) | Mean absorption (cm⁻¹) |
| --- | --- | --- | --- | --- | --- |
| 8 | 16.22, 0.01 | 16.22, 0.01 | 15.68, 0.02 | 36.3 36.3 35.6 | 0.178 |
| 16 | 16.29, 0.03 | 16.29, 0.03 | 15.75, 0.03 | 36.3 36.3 35.7 | 0.804 |
| 24 | 16.47, 0.13 | 16.47, 0.13 | 15.86, 0.05 | 36.6 36.6 35.8 | 3.86 |
| 32 | 16.28, 0.10 | 16.28, 0.10 | 16.02, 0.07 | 36.3 36.3 36.0 | 4.61 |
| 40 | 16.54, 0.08 | 16.54, 0.08 | 16.23, 0.09 | 36.6 36.6 36.3 | 5.33 |
| 48 | 16.82, 0.11 | 16.82, 0.11 | 16.52, 0.12 | 37.0 37.0 36.6 | 8.40 |
| 56 | 17.22, 0.16 | 17.22, 0.16 | 16.91, 0.16 | 37.4 37.4 37.1 | 13.6 |
| 64 | 17.84, 0.26 | 17.84, 0.26 | 17.41, 0.21 | 38.1 38.1 37.6 | 23.4 |
| 72 | 18.96, 0.51 | 18.96, 0.51 | 18.09, 0.28 | 39.3 39.3 38.4 | 45.3 |
| 80 | 21.58, 1.47 | 21.58, 1.47 | 19.03, 0.40 | 41.8 41.8 39.3 | 122 |
| 88 | 29.37, 14.37 | 29.37, 14.37 | 20.39, 0.59 | 50.3 50.3 40.6 | 975 |
| 96 | 6.16, 4.33 | 6.16, 4.33 | 22.51, 0.97 | 24.0 24.0 42.5 | 707 |
| 104 | 12.08, 2.14 | 12.08, 2.14 | 26.26, 1.86 | 31.1 31.1 45.4 | 346 |
| 112 | 11.58, 0.86 | 11.58, 0.86 | 34.53, 5.01 | 29.9 29.9 50.6 | 318 |
| 120 | 13.01, 0.34 | 13.01, 0.34 | 59.24, 33.23 | 32.0 32.0 62.4 | 1095 |
| 128 | 13.77, 0.24 | 13.77, 0.24 | -30.89, 28.91 | 33.1 33.1 80.1 | 3278 |
| 136 | 14.32, 0.20 | 14.32, 0.20 | -7.15, 4.73 | 33.9 33.9 70.0 | 1627 |
| 144 | 14.79, 0.19 | 14.79, 0.19 | 0.82, 1.85 | 34.5 34.5 11.8 | 499 |
| 152 | 15.23, 0.21 | 15.23, 0.21 | 4.61, 1.03 | 35.1 35.1 14.0 | 186 |
| 160 | 15.72, 0.25 | 15.72, 0.25 | 6.91, 0.71 | 35.7 35.7 20.3 | 132 |
| 168 | 16.31, 0.33 | 16.31, 0.33 | 8.54, 0.57 | 36.4 36.4 24.1 | 125 |
| 176 | 17.15, 0.50 | 17.15, 0.50 | 9.87, 0.51 | 37.3 37.3 26.8 | 149 |
| 184 | 18.56, 0.96 | 18.56, 0.96 | 11.09, 0.53 | 38.9 38.9 29.0 | 233 |
| 192 | 21.69, 3.07 | 21.69, 3.07 | 12.35, 0.60 | 42.1 42.1 31.1 | 597 |
| 200 | 17.07, 19.20 | 17.07, 19.20 | 13.82, 0.78 | 48.5 48.5 33.2 | 3566 |
| 208 | 7.63, 3.53 | 7.63, 3.53 | 15.80, 1.18 | 24.9 24.9 35.8 | 1217 |
| 216 | 11.04, 1.06 | 11.04, 1.06 | 18.99, 2.23 | 29.0 29.0 39.5 | 519 |
| 224 | 12.56, 0.55 | 12.56, 0.55 | 25.51, 6.35 | 31.4 31.4 45.7 | 731 |
| 232 | 13.44, 0.38 | 13.44, 0.38 | 26.25, 37.99 | 32.7 32.7 59.3 | 3167 |
| 240 | 14.06, 0.30 | 14.06, 0.30 | -7.73, 11.95 | 33.5 33.5 61.7 | 3412 |
| 248 | 14.56, 0.27 | 14.56, 0.27 | 1.67, 3.57 | 34.2 34.2 19.2 | 1179 |
| 256 | 15.00, 0.26 | 15.00, 0.26 | 6.90, 2.54 | 34.8 34.8 22.0 | 583 |
| 264 | 15.43, 0.28 | 15.43, 0.28 | 12.01, 4.44 | 35.3 35.3 32.4 | 775 |
| 272 | 15.89, 0.36 | 15.89, 0.36 | 10.96, 19.94 | 35.9 35.9 48.6 | 2869 |
| 280 | 16.18, 0.82 | 16.18, 0.82 | -3.26, 6.32 | 36.3 36.3 49.0 | 2909 |
| 288 | 16.13, 0.46 | 16.13, 0.46 | 1.32, 1.92 | 36.2 36.2 10.4 | 995 |
| 296 | 16.64, 0.35 | 16.64, 0.35 | 3.67, 0.98 | 36.8 36.8 10.8 | 421 |
| 304 | 17.14, 0.36 | 17.14, 0.36 | 5.10, 0.65 | 37.3 37.3 15.1 | 292 |
| 312 | 17.66, 0.40 | 17.66, 0.40 | 6.11, 0.50 | 37.9 37.9 18.1 | 257 |
| 320 | 18.28, 0.49 | 18.28, 0.49 | 6.92, 0.43 | 38.6 38.6 20.2 | 265 |
| 328 | 19.06, 0.70 | 19.06, 0.70 | 7.64, 0.42 | 39.4 39.4 22.0 | 326 |
| 336 | 20.22, 1.43 | 20.22, 1.43 | 8.37, 0.50 | 40.5 40.5 23.7 | 568 |
| 344 | 19.48, 4.47 | 19.48, 4.47 | 9.26, 0.83 | 40.5 40.5 25.7 | 1646 |
| 352 | 17.87, 1.82 | 17.87, 1.82 | 10.02, 2.65 | 38.3 38.3 28.1 | 1246 |
| 360 | 19.41, 1.22 | 19.41, 1.22 | 7.05, 2.28 | 39.8 39.8 22.0 | 1056 |
| 368 | 20.69, 2.08 | 20.69, 2.08 | 7.75, 0.98 | 41.1 41.1 22.5 | 974 |
| 376 | 19.58, 2.10 | 19.58, 2.10 | 8.45, 0.51 | 40.0 40.0 23.9 | 885 |
| 384 | 20.80, 1.15 | 20.80, 1.15 | 9.06, 0.38 | 41.0 41.0 25.1 | 507 |
| 392 | 22.13, 1.04 | 22.13, 1.04 | 9.57, 0.35 | 42.2 42.2 26.2 | 456 |
| 400 | 23.48, 1.12 | 23.48, 1.12 | 10.05, 0.35 | 43.3 43.3 27.1 | 479 |
| 408 | 24.98, 1.28 | 24.98, 1.28 | 10.53, 0.37 | 44.5 44.5 28.0 | 536 |
| 416 | 26.71, 1.53 | 26.71, 1.53 | 11.03, 0.41 | 45.7 45.7 28.9 | 624 |
| 424 | 28.81, 1.91 | 28.81, 1.91 | 11.59, 0.47 | 47.1 47.1 29.8 | 753 |
| 432 | 31.46, 2.49 | 31.46, 2.49 | 12.23, 0.56 | 48.7 48.7 30.9 | 948 |
| 440 | 34.97, 3.51 | 34.97, 3.51 | 13.01, 0.72 | 50.6 50.6 32.1 | 1275 |
| 448 | 39.90, 5.77 | 39.90, 5.77 | 14.02, 1.01 | 53.1 53.1 33.5 | 1962 |
| 456 | 45.09, 13.01 | 45.09, 13.01 | 15.45, 1.66 | 55.9 55.9 35.5 | 4066 |
| 464 | 40.74, 15.24 | 40.74, 15.24 | 17.60, 3.67 | 54.8 54.8 38.5 | 5410 |
| 472 | 51.22, 13.84 | 51.22, 13.84 | 16.61, 10.85 | 57.8 57.8 41.9 | 6304 |
| 480 | 68.97, 23.26 | 68.97, 23.26 | 8.25, 6.77 | 62.8 62.8 31.0 | 7767 |
| 488 | 95.90, 58.11 | 95.90, 58.11 | 10.63, 2.85 | 69.4 69.4 29.2 | 12533 |
| 496 | 55.40, 171.95 | 55.40, 171.95 | 13.09, 2.08 | 78.6 78.6 32.5 | 33480 |
| 504 | -73.09, 94.26 | -73.09, 94.26 | 15.40, 2.17 | 85.2 85.2 35.6 | 41992 |
| 512 | -48.96, 38.28 | -48.96, 38.28 | 18.06, 2.86 | 85.0 85.0 38.7 | 32690 |
| 520 | -30.70, 27.22 | -30.70, 27.22 | 21.65, 4.71 | 80.5 80.5 42.4 | 27182 |
| 528 | -31.82, 27.48 | -31.82, 27.48 | 26.48, 10.49 | 81.0 81.0 47.5 | 29096 |
| 536 | -28.34, 12.61 | -28.34, 12.61 | 20.28, 24.94 | 86.5 86.5 52.8 | 29932 |
| 544 | -19.53, 7.38 | -19.53, 7.38 | 10.11, 14.96 | 86.0 86.0 43.5 | 25028 |
| 552 | -12.60, 6.11 | -12.60, 6.11 | 18.19, 12.15 | 79.9 79.9 43.7 | 20006 |
| 560 | -6.50, 7.76 | -6.50, 7.76 | 27.15, 22.77 | 61.0 61.0 53.0 | 18298 |
| 568 | -4.60, 15.98 | -4.60, 15.98 | 10.28, 45.56 | 56.5 56.5 63.4 | 25655 |
| 576 | -15.34, 13.82 | -15.34, 13.82 | -3.37, 32.62 | 73.8 73.8 63.0 | 30728 |
| 584 | -12.56, 7.67 | -12.56, 7.67 | -16.69, 33.81 | 76.7 76.7 71.3 | 30828 |
| 592 | -12.05, 7.42 | -12.05, 7.42 | -20.94, 14.11 | 76.2 76.2 79.9 | 29869 |
| 600 | -11.36, 3.78 | -11.36, 3.78 | -14.67, 6.35 | 84.3 84.3 82.6 | 27005 |
| 608 | -8.98, 2.14 | -8.98, 2.14 | -10.27, 3.58 | 87.1 87.1 83.0 | 23653 |
| 616 | -7.13, 1.47 | -7.13, 1.47 | -7.36, 2.32 | 87.6 87.6 82.3 | 20939 |
| 624 | -5.71, 1.11 | -5.71, 1.11 | -5.31, 1.64 | 87.3 87.3 80.7 | 18646 |
| 632 | -4.57, 0.89 | -4.57, 0.89 | -3.80, 1.22 | 86.3 86.3 77.9 | 16599 |
| 640 | -3.63, 0.74 | -3.63, 0.74 | -2.63, 0.95 | 84.8 84.8 73.6 | 14680 |
| 648 | -2.83, 0.63 | -2.83, 0.63 | -1.70, 0.76 | 82.5 82.5 66.8 | 12804 |
| 656 | -2.14, 0.55 | -2.14, 0.55 | -0.94, 0.62 | 79.3 79.3 55.2 | 10887 |
| 664 | -1.53, 0.48 | -1.53, 0.48 | -0.30, 0.52 | 74.4 74.4 34.8 | 8837 |
| 672 | -1.00, 0.42 | -1.00, 0.42 | 0.23, 0.44 | 66.7 66.7 10.6 | 6769 |
| 680 | -0.52, 0.38 | -0.52, 0.38 | 0.69, 0.38 | 53.6 53.6 1.9 | 4972 |
| 688 | -0.09, 0.34 | -0.09, 0.34 | 1.09, 0.33 | 30.3 30.3 0.7 | 3163 |
| 696 | 0.30, 0.31 | 0.30, 0.31 | 1.44, 0.29 | 8.5 8.5 1.2 | 1843 |
| 704 | 0.65, 0.28 | 0.65, 0.28 | 1.76, 0.26 | 1.8 1.8 2.2 | 1290 |
| 712 | 0.97, 0.26 | 0.97, 0.26 | 2.03, 0.23 | 0.4 0.4 3.2 | 1010 |
| 720 | 1.27, 0.24 | 1.27, 0.24 | 2.28, 0.21 | 0.6 0.6 4.2 | 834 |
| 728 | 1.54, 0.22 | 1.54, 0.22 | 2.50, 0.19 | 1.3 1.3 5.1 | 712 |
| 736 | 1.80, 0.20 | 1.80, 0.20 | 2.71, 0.17 | 2.2 2.2 6.0 | 620 |
| 744 | 2.03, 0.19 | 2.03, 0.19 | 2.89, 0.15 | 3.2 3.2 6.8 | 549 |
| 752 | 2.25, 0.17 | 2.25, 0.17 | 3.06, 0.14 | 4.1 4.1 7.5 | 491 |
| 760 | 2.45, 0.16 | 2.45, 0.16 | 3.22, 0.13 | 4.9 4.9 8.1 | 444 |
| 768 | 2.64, 0.15 | 2.64, 0.15 | 3.36, 0.12 | 5.7 5.7 8.7 | 404 |
| 776 | 2.82, 0.14 | 2.82, 0.14 | 3.49, 0.11 | 6.4 6.4 9.2 | 371 |
| 784 | 2.98, 0.13 | 2.98, 0.13 | 3.62, 0.10 | 7.1 7.1 9.7 | 342 |
| 792 | 3.14, 0.13 | 3.14, 0.13 | 3.73, 0.10 | 7.8 7.8 10.1 | 316 |
| 800 | 3.29, 0.12 | 3.29, 0.12 | 3.84, 0.09 | 8.4 8.4 10.5 | 294 |

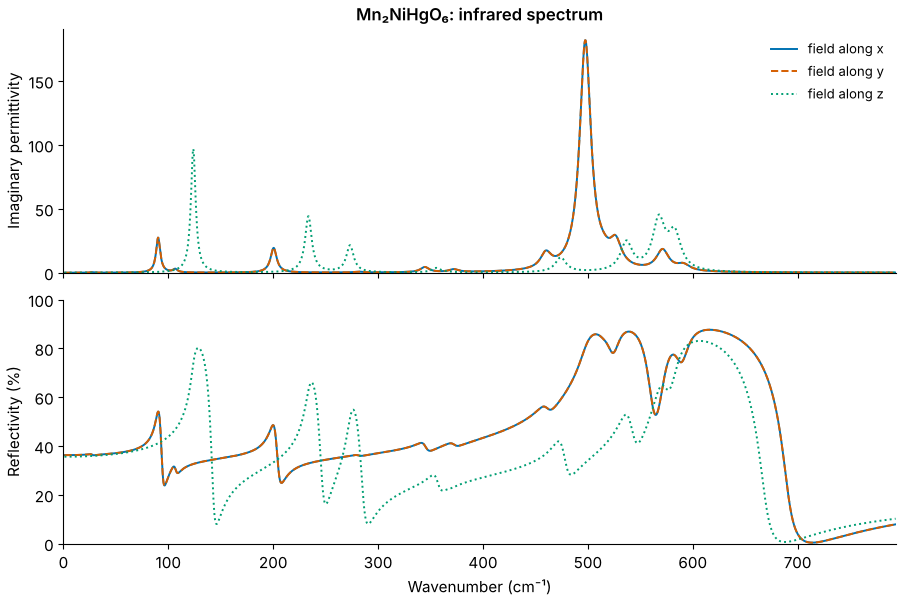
The imaginary permittivity (top) and the reflectivity at normal incidence (bottom) of polymorph S2 of Mn2NiHgO6, for light polarised along each Cartesian axis. Each line has an assumed width of 3 cm⁻¹ plus 2% of its frequency.

Without damping, the widest bands of negative permittivity are 591–690 cm⁻¹ along x and y; 583–669 cm⁻¹ along z.

## Error bars

The whole strength is 9238 ± 2 km/mol per formula unit. Worked out again, it changes by 1.6 with the field's response from the other k-mesh.

The error bars are numerical, and rounded up. They leave out the functional's own error, which is usually the larger, and all effects of temperature.



## Limits

Widths are assumed. Overtones, combinations, free carriers and the shifts that a powder's grains cause are left out.

Further known sources of error: an incomplete relaxation; a numerical error that none of the above covers.
